# Phonon polaritons: CsPoF3, polymorph S39

The nominal charges in CsPoF3 are Cs +1, Po +2 and F -1.

The modes are from r²SCAN+rVV10, and the response to a field from r²SCAN, in our DFT code.

Light and a polar vibration of the same frequency mix into a phonon polariton. Its wave vector is k = 2πν√ε(ν), where ε(ν) is ε∞ plus each mode's S/(ν₀² − ν²). The strengths S follow from the Born charges and the modes, and are printed in the log of the infrared spectrum.

With ε∞ of 2.948, 3.831 and 2.663 along x, y and z, and without damping, these give the following. A dash marks a negative permittivity, at which no wave travels. Only the diagonal is used, which is approximate in a crystal of this low symmetry.

| cm⁻¹ | ε xx | ε yy | ε zz | k/2π along x, y, z's fields (cm⁻¹) |
| --- | --- | --- | --- | --- |
| 10.4 | 7.53 | 12.08 | 7.15 | 29 36 28 |
| 20.4 | 7.91 | 14.26 | 7.42 | 57 77 56 |
| 30.4 | 8.36 | 3.91 | 8.12 | 88 60 87 |
| 40.4 | 5.73 | 4.69 | 8.54 | 97 87 118 |
| 50.4 | 7.62 | 8.77 | 3.06 | 139 149 88 |
| 60.4 | 8.96 | 10.49 | 8.68 | 181 196 178 |
| 70.4 | 13.32 | 23.35 | 9.15 | 257 340 213 |
| 80.4 | 3.63 | 17.88 | 3.90 | 153 340 159 |
| 90.4 | 12.64 | 8.26 | 24.28 | 321 260 445 |
| 100.4 | -0.98 | 9.21 | 0.25 | – 305 50 |
| 110.4 | 1.92 | 11.20 | 2.46 | 153 369 173 |
| 120.4 | 3.01 | 9.94 | 2.95 | 209 380 207 |
| 130.4 | 56.33 | 74.36 | 41.03 | 979 1124 835 |
| 140.4 | 3.05 | 13.17 | -3.87 | 245 509 – |
| 150.4 | 20.51 | 67.46 | 3.00 | 681 1235 260 |
| 160.4 | -2.65 | 22.43 | 1.65 | – 760 206 |
| 170.4 | 3.97 | 4.61 | 3.49 | 339 366 318 |
| 180.4 | 5.57 | 20.83 | 4.53 | 426 823 384 |
| 190.4 | -3.60 | -129.50 | 4.18 | – – 389 |
| 200.4 | 5.11 | 4.88 | 5.36 | 453 443 464 |
| 210.4 | 4.51 | -5.55 | 2.20 | 447 – 312 |
| 220.4 | -97.99 | -270.74 | 4.79 | – – 483 |
| 230.4 | 2.64 | -3.27 | 10.08 | 375 – 732 |
| 240.4 | 4.64 | 0.98 | 2.26 | 518 238 361 |
| 250.4 | 15.01 | 11.29 | 4.17 | 970 841 511 |
| 260.4 | 6.28 | 3.89 | 5.13 | 652 514 590 |
| 270.4 | -15.58 | -8.89 | 5.59 | – – 639 |
| 280.4 | 10.80 | 2.03 | 6.87 | 922 400 735 |
| 290.4 | 7.85 | 0.20 | 7.94 | 814 130 818 |
| 300.4 | 1.12 | -0.84 | 10.27 | 318 – 963 |
| 310.4 | 5.44 | 0.99 | 20.76 | 724 309 1414 |
| 320.4 | 7.91 | 1.19 | 7.48 | 901 349 876 |
| 330.4 | -129.82 | -9.33 | -309.81 | – – – |
| 340.4 | 1.16 | -15.17 | -1.47 | 366 – – |
| 350.4 | 63.44 | 5.97 | -9.74 | 2791 856 – |
| 360.4 | 1.78 | 6.95 | -3.60 | 481 950 – |
| 370.4 | 110.42 | 16.67 | 66.12 | 3892 1512 3012 |
| 380.4 | -5.93 | 0.55 | -3.81 | – 283 – |
| 390.4 | -2.57 | 1.28 | -2.45 | – 442 – |
| 400.4 | -1.06 | 1.82 | -1.16 | – 540 – |
| 410.4 | -0.17 | 2.28 | -0.24 | – 619 – |
| 420.4 | 0.83 | 3.71 | -0.46 | 383 810 – |
| 430.4 | 0.53 | 1.87 | 0.28 | 314 588 226 |
| 440.4 | 0.74 | 2.27 | 0.34 | 379 663 258 |
| 450.4 | 1.03 | 2.50 | 0.63 | 458 713 356 |
| 460.4 | 1.27 | 2.71 | 0.84 | 519 757 423 |
| 470.4 | 1.65 | 2.99 | 1.09 | 604 813 492 |
| 480.4 | 1.46 | 3.17 | 1.09 | 581 856 502 |
| 490.4 | 1.72 | 4.31 | 1.23 | 643 1018 545 |
| 500.4 | 1.54 | 0.54 | 1.34 | 621 369 579 |
| 510.4 | 1.74 | 2.17 | 1.43 | 673 752 611 |
| 520.4 | 1.84 | 2.50 | 1.52 | 705 822 641 |
| 530.4 | 1.91 | 2.66 | 1.59 | 734 864 668 |
| 540.4 | 1.98 | 2.76 | 1.65 | 760 898 694 |
| 550.4 | 2.04 | 2.84 | 1.71 | 786 928 720 |
| 560.4 | 2.09 | 2.91 | 1.76 | 810 956 744 |
| 570.4 | 2.14 | 2.96 | 1.81 | 834 982 767 |
| 580.4 | 2.18 | 3.01 | 1.85 | 857 1007 790 |
| 590.4 | 2.22 | 3.05 | 1.89 | 879 1031 812 |
| 600.4 | 2.25 | 3.09 | 1.93 | 901 1055 834 |
| 610.4 | 2.29 | 3.12 | 1.96 | 923 1079 855 |
| 620.4 | 2.32 | 3.15 | 1.99 | 944 1102 876 |

Where some of the whole tensor's principal values are negative and others positive the crystal is hyperbolic, and guides light on cones. These are the ranges over which the number of negative values stays the same, leaving out those narrower than 3 cm⁻¹:

| From (cm⁻¹) | To (cm⁻¹) | Signs |
| --- | --- | --- |
| 77 | 80 | one principal value negative |
| 97 | 106 | one principal value negative |
| 190 | 198 | one principal value negative |
| 227 | 233 | one principal value negative |
| 254 | 259 | one principal value negative |
| 272 | 279 | one principal value negative |
| 283 | 291 | one principal value negative |
| 295 | 299 | two negative |
| 299 | 306 | one principal value negative |
| 314 | 319 | one principal value negative |
| 330 | 340 | one principal value negative |
| 347 | 351 | one principal value negative |
| 355 | 363 | one principal value negative |
| 363 | 367 | two negative |
| 371 | 376 | all three negative |
| 376 | 382 | two negative |
| 384 | 412 | two negative |
| 417 | 422 | one principal value negative |
| 426 | 429 | one principal value negative |
| 432 | 435 | one principal value negative |

A flat face binds a surface polariton near where ε rises through −1, and a small sphere resonates where it rises through −2. Taking each axis as if it were isotropic, and leaving out crossings that lie within 1 cm⁻¹ of a mode with strength along that axis:

| Axis | ε = −1 (cm⁻¹) | ε = −2 (cm⁻¹) |
| --- | --- | --- |
| x | 74, 100, 221, 227, 272, 299, 335, 359, 401 | 74, 100, 227, 272, 298, 334, 358, 393 |
| y | 136, 147, 153, 169, 198, 211, 217, 238, 258, 277, 288, 300, 367, 375, 499 | 136, 147, 153, 169, 197, 211, 217, 232, 238, 258, 275, 287, 298, 366, 374, 498 |
| z | 99, 141, 338, 402, 419 | 98, 141, 338, 393 |

With a break of under 0.5 cm⁻¹ taken as none, the widest band in which ε is under −1 is 370.8–400.9 cm⁻¹ along x, 219.9–232.9 cm⁻¹ along y and 370.8–402.1 cm⁻¹ along z. Such a band can end within 1 cm⁻¹ of a mode, and so at a crossing that the table leaves out.

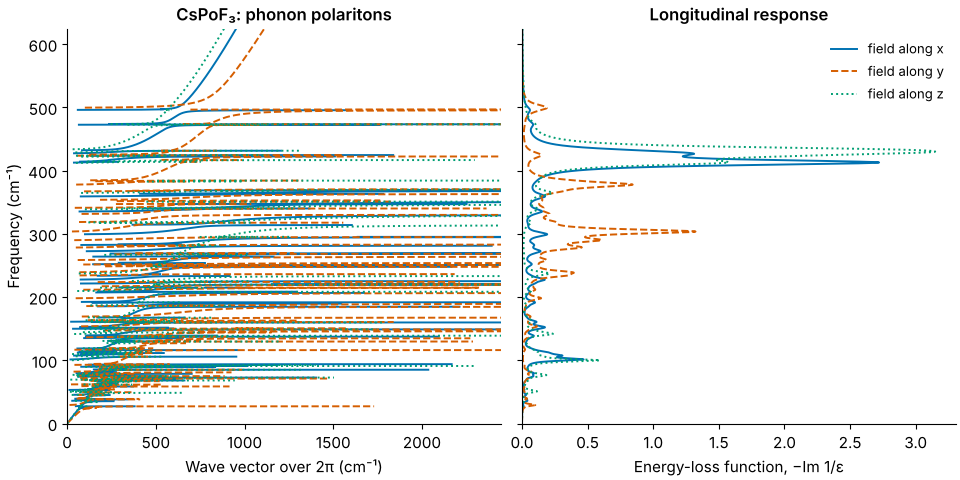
Left: the dispersion of light in polymorph S39 of CsPoF3, without damping, for a field along each Cartesian axis. No wave travels where a curve is missing. Right: the energy-loss function with the assumed widths, which peaks at the longitudinal frequencies.

The widest ranges over which it is hyperbolic without a break, on a grid with steps of 0.10 cm⁻¹, are 376–416, 353–371 and 224–240 cm⁻¹.
